# The statistical mechanics of LiLaYGe3Se9Cl

The nominal charges in LiLaYGe3Se9Cl are Li +1, La +3, Y +3, Ge +4, Se -2 and Cl -1. This works out the orderings within each of its polymorphs, which polymorph is lowest at each temperature, and whether it would split into other compounds. These energies come from a learned interatomic potential, not from DFT, and are for static structures at zero pressure. Heights are in meV per atom above the lowest state that the search found. A structure is given by its space group, its conventional cell in Å and degrees, and one atom of each site, with its Wyckoff position and fractional coordinates. Wave vectors and meshes refer to the primitive cell that was calculated, which isn't always the one printed. An atom's neighbours are those within 1.2 times the distance of its nearest, with each distance scaled by the two atoms' covalent radii, and any within the sum of those radii.

## Exchanges

The energy in eV to exchange two atoms and relax, from the cheapest to the dearest exchange tried:
In S1, in a cell of 64 atoms: Li with Ge, 1.82 to 3.94; Li with Y, 0.50 to 1.63; Li with La, 0.18 to 1.74; Cl with Se, 2.09 to 3.55; Ge with Y, 2.50 to 3.37; Ge with La, 2.34 to 4.70; Y with La, 0.01 to 0.21.
In S4, in a cell of 64 atoms: Li with Ge, 1.12 to 4.09; Li with Y, 0.79 to 1.79; Li with La, 0.19 to 1.65; Cl with Se, 2.13 to 2.79; Ge with Y, 2.97 to 3.65; Ge with La, 2.15 to 4.30; Y with La, 0.02 to 0.23.
In S10, in a cell of 64 atoms: Li with Ge, 1.43 to 3.91; Li with Y, 0.46 to 2.17; Li with La, 0.38 to 1.20; Cl with Se, 1.97 to 2.88; Ge with Y, 2.38 to 3.63; Ge with La, 2.47 to 4.34; Y with La, 0.00 to 0.28.
In S1913, in a cell of 64 atoms: Li with Ge, 0.42 to 2.59; Li with Y, 0.05 to 0.89; Li with La, 0.93 to 2.28; Cl with Se, 0.90 to 1.50; Ge with Y, 1.15 to 3.27; Ge with La, 1.31 to 3.38; Y with La, -0.04 to 0.20.

## Framework F1

Framework F1 was taken from state S1. In its cell of 64 atoms, Y and La share sites, which gives 70 arrangements. With the shared sites taken as alike it has space group Pm, and 2 symmetry operations map the cell on itself. Symmetry leaves 42 distinct ones, and all were relaxed.

At 900 K, kT = 0.07756 eV. For F1, the 10 largest terms g exp(−ΔE/kT), with ΔE in eV for the cell of 64 atoms above its lowest ordering, and g the number of arrangements that an ordering stands for:
2 × exp(−0.0461/0.07756) = 1.104
1 × exp(−0.0000/0.07756) = 1
1 × exp(−0.0135/0.07756) = 0.8402
1 × exp(−0.0184/0.07756) = 0.7891
2 × exp(−0.1537/0.07756) = 0.2758
2 × exp(−0.1797/0.07756) = 0.1971
2 × exp(−0.1947/0.07756) = 0.1625
2 × exp(−0.1951/0.07756) = 0.1616
2 × exp(−0.2099/0.07756) = 0.1335
2 × exp(−0.2127/0.07756) = 0.1289
The other 32 orderings add 0.9463.
Z = 5.739, so F = −kT ln Z = -0.1355 eV for the cell, or -2.12 meV/atom. The mean ΔE is 0.0889 eV, so S = ln Z + ⟨ΔE⟩/kT = 1.747 + 1.146 = 2.893 k for the cell, against ln 70 = 4.248 k for a random arrangement.

The lowest ordering of F1:
P1; a 12.090, b 12.206, c 15.150, α 90.0, β 90.0, γ 61.5
Li 0.019 0.046 0.328
Li 0.752 0.139 0.424
Li 0.406 0.266 0.424
Li 0.020 0.046 0.519
La 0.334 0.358 0.661
La 0.978 0.793 0.424
La 0.334 0.358 0.187
La 0.334 0.354 0.924
Y 0.654 0.692 0.676
Y 0.650 0.679 0.424
Y 0.654 0.692 0.173
Y 0.657 0.692 0.924
Ge 0.016 0.518 0.547
Ge 0.016 0.518 0.302
Ge 0.484 0.998 0.551
Ge 0.484 0.998 0.297
Ge 0.541 0.470 0.799
Ge 0.548 0.468 0.548
Ge 0.014 0.525 0.050
Ge 0.014 0.525 0.798
Ge 0.484 0.998 0.050
Ge 0.484 0.998 0.799
Ge 0.548 0.468 0.300
Ge 0.541 0.470 0.050
Se 0.624 0.967 0.173
Se 0.020 0.393 0.424
Se 0.411 0.585 0.924
Se 0.414 0.584 0.672
Se 0.043 0.388 0.175
Se 0.622 0.969 0.424
Se 0.826 0.708 0.302
Se 0.826 0.708 0.546
Se 0.170 0.578 0.543
Se 0.183 0.563 0.796
Se 0.564 0.273 0.302
Se 0.564 0.272 0.546
Se 0.731 0.485 0.293
Se 0.731 0.484 0.555
Se 0.455 0.822 0.551
Se 0.455 0.822 0.800
Se 0.300 0.180 0.307
Se 0.300 0.180 0.542
Se 0.624 0.967 0.675
Se 0.040 0.391 0.924
Se 0.437 0.600 0.424
Se 0.414 0.584 0.177
Se 0.043 0.388 0.673
Se 0.621 0.970 0.924
Se 0.828 0.714 0.798
Se 0.828 0.714 0.051
Se 0.183 0.563 0.052
Se 0.170 0.578 0.305
Se 0.551 0.277 0.796
Se 0.551 0.277 0.053
Se 0.723 0.489 0.800
Se 0.723 0.489 0.049
Se 0.455 0.822 0.048
Se 0.456 0.822 0.298
Se 0.298 0.182 0.794
Se 0.298 0.182 0.054
Cl 0.906 0.201 0.424
Cl 0.153 0.884 0.424
Cl 0.874 0.980 0.549
Cl 0.874 0.980 0.298
Li has 3 to 5 Se/Cl at 2.25–2.77 Å; La has 7 or 8 Se/Cl at 2.77–3.37 Å; Y has 7 or 8 Se at 2.87–3.38 Å; Ge has 4 Se at 2.28–2.46 Å.
Volume 30.70 Å³/atom. Energy 0.0 meV/atom.

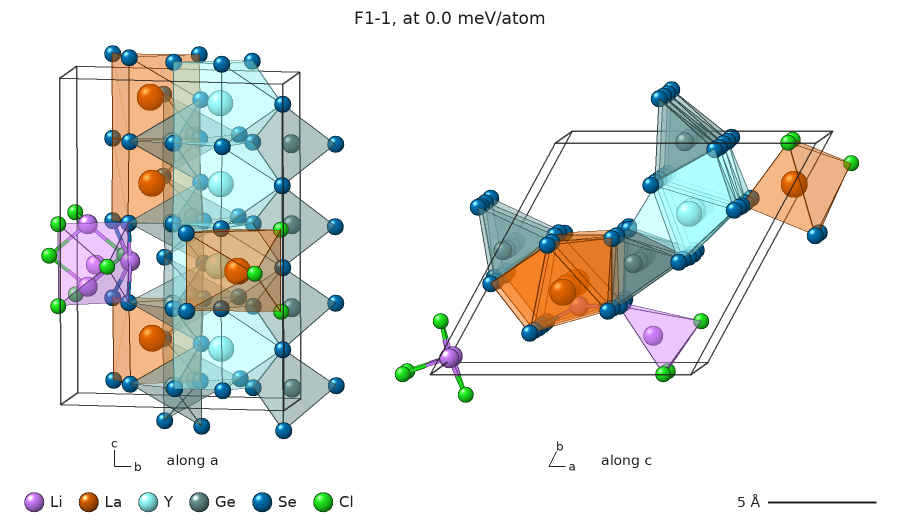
F1-1, at 0.0 meV/atom, seen along a (left) and along c (right), with its conventional cell outlined. Polyhedra are drawn round Li, La, Y and Ge where four to nine neighbours enclose it.

The special quasirandom structure of F1, relaxed:
P1; a 12.030, b 12.197, c 15.196, α 89.8, β 89.9, γ 61.5
Li 0.981 0.949 0.342
Li 0.253 0.865 0.431
Li 0.622 0.700 0.428
Li 0.985 0.955 0.532
La 0.013 0.212 0.429
La 0.665 0.644 0.183
La 0.349 0.315 0.175
La 0.345 0.319 0.922
Y 0.668 0.642 0.666
Y 0.347 0.306 0.673
Y 0.352 0.316 0.426
Y 0.674 0.651 0.922
Ge 0.982 0.490 0.545
Ge 0.983 0.481 0.301
Ge 0.514 0.999 0.552
Ge 0.519 0.999 0.298
Ge 0.461 0.528 0.796
Ge 0.456 0.529 0.549
Ge 0.984 0.473 0.048
Ge 0.985 0.477 0.796
Ge 0.518 0.001 0.049
Ge 0.514 0.001 0.797
Ge 0.449 0.534 0.303
Ge 0.454 0.534 0.047
Se 0.380 0.028 0.173
Se 0.978 0.611 0.421
Se 0.573 0.402 0.923
Se 0.591 0.412 0.672
Se 0.957 0.609 0.173
Se 0.377 0.033 0.424
Se 0.171 0.289 0.306
Se 0.169 0.296 0.547
Se 0.819 0.440 0.543
Se 0.806 0.451 0.797
Se 0.441 0.726 0.305
Se 0.450 0.720 0.551
Se 0.263 0.525 0.304
Se 0.271 0.512 0.553
Se 0.547 0.172 0.550
Se 0.554 0.170 0.793
Se 0.703 0.816 0.307
Se 0.698 0.813 0.548
Se 0.372 0.033 0.676
Se 0.961 0.609 0.923
Se 0.566 0.398 0.424
Se 0.576 0.415 0.175
Se 0.951 0.618 0.672
Se 0.379 0.031 0.924
Se 0.168 0.287 0.792
Se 0.167 0.283 0.050
Se 0.806 0.446 0.043
Se 0.825 0.424 0.303
Se 0.468 0.715 0.798
Se 0.461 0.720 0.042
Se 0.271 0.524 0.788
Se 0.261 0.537 0.049
Se 0.562 0.167 0.048
Se 0.554 0.171 0.304
Se 0.699 0.812 0.793
Se 0.704 0.813 0.047
Cl 0.101 0.799 0.439
Cl 0.846 0.112 0.436
Cl 0.126 0.027 0.556
Cl 0.120 0.022 0.306
Li has 3 to 5 Se/Cl at 2.25–2.83 Å; La has 7 or 8 Se/Cl at 2.77–3.48 Å; Y has 7 or 8 Se at 2.86–3.35 Å; Ge has 4 Se at 2.28–2.47 Å.
Volume 30.61 Å³/atom. Energy +3.6 meV/atom.

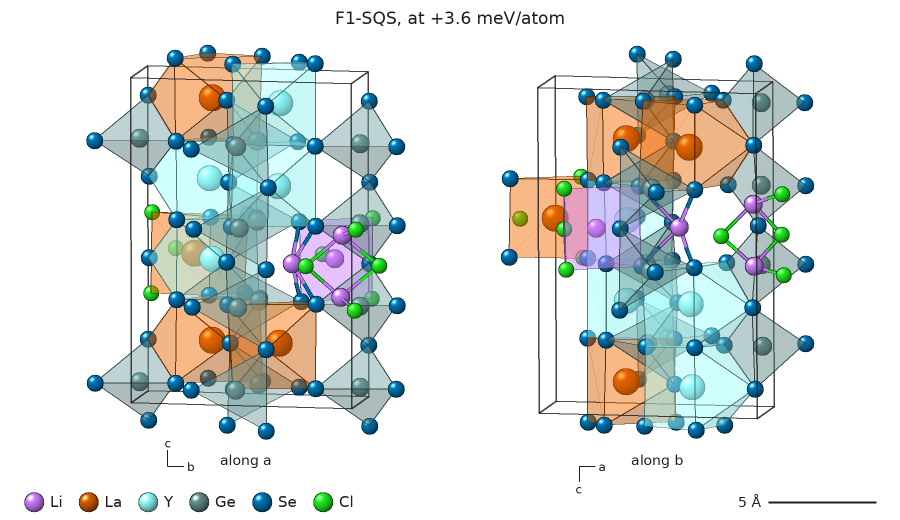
F1-SQS, at +3.6 meV/atom, seen along a (left) and along b (right), with its conventional cell outlined. Polyhedra are drawn round Li, La, Y and Ge where four to nine neighbours enclose it.

## Framework F2

Framework F2 was taken from state S4. In its cell of 64 atoms, Y and La share sites, which gives 70 arrangements. With the shared sites taken as alike it has space group P1, and 1 symmetry operations map the cell on itself. Symmetry leaves 70 distinct ones, and all were relaxed.

At 300 K, kT = 0.02585 eV. For F2, the 10 largest terms g exp(−ΔE/kT), with ΔE in eV for the cell of 64 atoms above its lowest ordering, and g the number of arrangements that an ordering stands for:
1 × exp(−0.0000/0.02585) = 1
1 × exp(−0.0148/0.02585) = 0.5645
1 × exp(−0.0189/0.02585) = 0.4806
1 × exp(−0.0195/0.02585) = 0.47
1 × exp(−0.0632/0.02585) = 0.08665
1 × exp(−0.1597/0.02585) = 0.002077
1 × exp(−0.1663/0.02585) = 0.00161
1 × exp(−0.1706/0.02585) = 0.001364
1 × exp(−0.1727/0.02585) = 0.001257
1 × exp(−0.1786/0.02585) = 0.001001
The other 60 orderings add 0.003496.
Z = 2.612, so F = −kT ln Z = -0.0248 eV for the cell, or -0.39 meV/atom. The mean ΔE is 0.0130 eV, so S = ln Z + ⟨ΔE⟩/kT = 0.960 + 0.505 = 1.465 k for the cell, against ln 70 = 4.248 k for a random arrangement.

At 900 K, kT = 0.07756 eV. For F2, the 10 largest terms g exp(−ΔE/kT), with ΔE in eV for the cell of 64 atoms above its lowest ordering, and g the number of arrangements that an ordering stands for:
1 × exp(−0.0000/0.07756) = 1
1 × exp(−0.0148/0.07756) = 0.8264
1 × exp(−0.0189/0.07756) = 0.7833
1 × exp(−0.0195/0.07756) = 0.7775
1 × exp(−0.0632/0.07756) = 0.4425
1 × exp(−0.1597/0.07756) = 0.1276
1 × exp(−0.1663/0.07756) = 0.1172
1 × exp(−0.1706/0.07756) = 0.1109
1 × exp(−0.1727/0.07756) = 0.1079
1 × exp(−0.1786/0.07756) = 0.1
The other 60 orderings add 1.232.
Z = 5.625, so F = −kT ln Z = -0.1340 eV for the cell, or -2.09 meV/atom. The mean ΔE is 0.0839 eV, so S = ln Z + ⟨ΔE⟩/kT = 1.727 + 1.082 = 2.810 k for the cell, against ln 70 = 4.248 k for a random arrangement.

For F2 against temperature: the mean energy and the free energy of the arrangements (meV/atom above the lowest state, without vibrations), their entropy and heat capacity (k per atom), the lowest ordering's share, and the Warren–Cowley parameters of nearest shared sites (Y-La), which are negative where unlike neighbours are commoner than by chance. Where the atoms' sizes differ much, that shell can miss the longer bonds, and since the parameters are normalised by the overall composition they can then pass their usual bounds. An ordering's symmetry copies count as arrangements here. A random arrangement's entropy is 0.066 k per atom.
100 K: E +0.6, F +0.5, S 0.014, C 0.013, lowest 72%, α 0.62
200 K: E +0.7, F +0.3, S 0.020, C 0.006, lowest 48%, α 0.30
300 K: E +0.7, F +0.2, S 0.023, C 0.007, lowest 38%, α 0.18
450 K: E +0.9, F -0.2, S 0.027, C 0.015, lowest 31%, α 0.09
600 K: E +1.1, F -0.5, S 0.033, C 0.024, lowest 26%, α 0.04
750 K: E +1.5, F -1.0, S 0.039, C 0.028, lowest 21%, α 0.01
900 K: E +1.9, F -1.5, S 0.044, C 0.028, lowest 18%, α -0.01
1050 K: E +2.2, F -2.1, S 0.048, C 0.025, lowest 15%, α -0.03
1200 K: E +2.5, F -2.8, S 0.051, C 0.023, lowest 13%, α -0.04
1500 K: E +3.0, F -4.2, S 0.056, C 0.017, lowest 10%, α -0.07
1800 K: E +3.4, F -5.7, S 0.058, C 0.013, lowest 7.8%, α -0.08

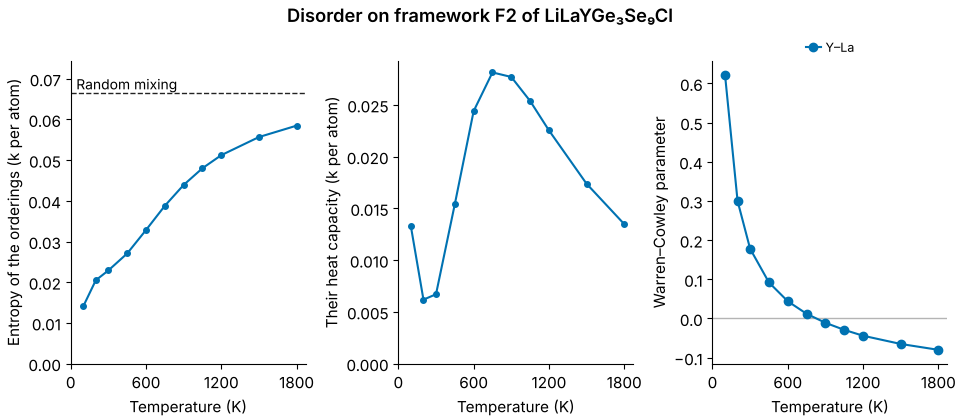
The orderings of framework F2 in equilibrium, without vibrations. Their entropy is 0.023 k per atom at 300 K and 0.044 at 900 K, against 0.066 for random mixing. A negative Warren–Cowley parameter means that unlike neighbours are commoner than by chance.

The lowest ordering of F2:
P1; a 12.084, b 12.098, c 15.143, α 89.9, β 89.7, γ 61.9
Li 0.036 0.910 0.716
Li 0.871 0.185 0.655
Li 0.751 0.585 0.565
Li 0.934 0.958 0.537
La 0.640 0.674 0.328
La 0.204 0.027 0.572
La 0.649 0.668 0.801
La 0.649 0.673 0.064
Y 0.314 0.344 0.065
Y 0.313 0.350 0.314
Y 0.323 0.356 0.564
Y 0.314 0.347 0.816
Ge 0.476 0.990 0.189
Ge 0.479 0.992 0.440
Ge 0.008 0.520 0.693
Ge 0.007 0.519 0.940
Ge 0.534 0.463 0.190
Ge 0.540 0.455 0.439
Ge 0.493 0.988 0.685
Ge 0.479 0.989 0.937
Ge 0.005 0.520 0.191
Ge 0.007 0.521 0.438
Ge 0.540 0.453 0.688
Ge 0.535 0.463 0.939
Se 0.037 0.380 0.816
Se 0.612 0.963 0.314
Se 0.419 0.592 0.064
Se 0.417 0.588 0.317
Se 0.613 0.986 0.558
Se 0.038 0.382 0.566
Se 0.288 0.181 0.443
Se 0.288 0.176 0.192
Se 0.412 0.842 0.443
Se 0.436 0.822 0.192
Se 0.740 0.431 0.687
Se 0.733 0.444 0.440
Se 0.523 0.272 0.434
Se 0.518 0.280 0.188
Se 0.185 0.548 0.694
Se 0.184 0.549 0.438
Se 0.824 0.707 0.934
Se 0.827 0.702 0.681
Se 0.036 0.381 0.315
Se 0.620 0.962 0.813
Se 0.410 0.565 0.565
Se 0.423 0.588 0.811
Se 0.612 0.965 0.063
Se 0.032 0.384 0.065
Se 0.289 0.174 0.938
Se 0.300 0.176 0.686
Se 0.441 0.820 0.934
Se 0.434 0.832 0.680
Se 0.727 0.457 0.193
Se 0.730 0.454 0.936
Se 0.518 0.280 0.939
Se 0.521 0.272 0.694
Se 0.184 0.547 0.188
Se 0.186 0.546 0.941
Se 0.825 0.705 0.447
Se 0.822 0.707 0.195
Cl 0.834 0.013 0.670
Cl 0.141 0.832 0.581
Cl 0.964 0.132 0.502
Cl 0.069 0.084 0.731
Li has 3 or 4 Se/Cl at 2.26–2.69 Å; La has 7 or 8 Se/Cl at 2.78–3.41 Å; Y has 7 or 8 Se at 2.87–3.30 Å; Ge has 4 Se at 2.27–2.48 Å.
Volume 30.52 Å³/atom. Energy +0.5 meV/atom.

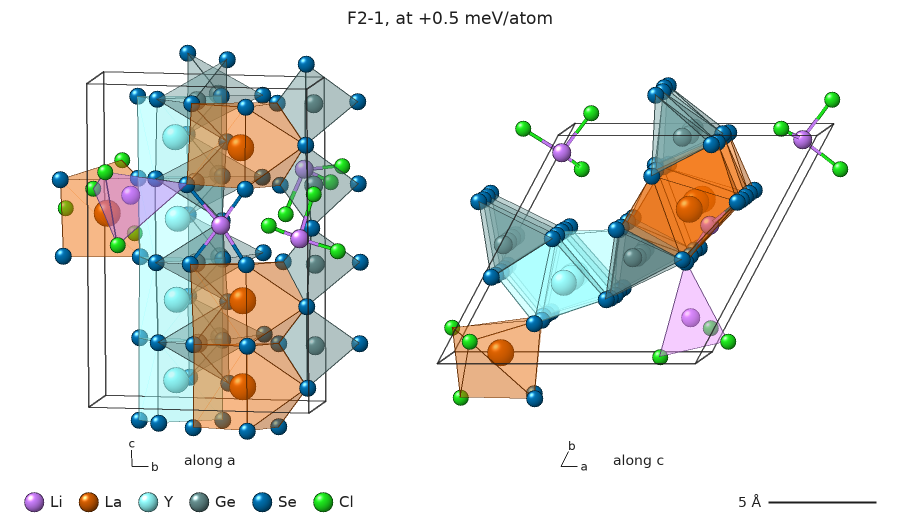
F2-1, at +0.5 meV/atom, seen along a (left) and along c (right), with its conventional cell outlined. Polyhedra are drawn round Li, La, Y and Ge where four to nine neighbours enclose it.

The special quasirandom structure of F2, relaxed:
P1; a 12.048, b 12.067, c 15.192, α 89.6, β 89.9, γ 61.8
Li 0.092 0.971 0.283
Li 0.809 0.124 0.341
Li 0.392 0.276 0.432
Li 0.033 0.072 0.462
La 0.326 0.357 0.676
La 0.654 0.676 0.937
La 0.651 0.677 0.684
La 0.984 0.790 0.425
Y 0.331 0.352 0.193
Y 0.320 0.347 0.938
Y 0.643 0.681 0.433
Y 0.654 0.688 0.186
Ge 0.013 0.526 0.813
Ge 0.010 0.522 0.559
Ge 0.481 0.996 0.306
Ge 0.483 0.995 0.061
Ge 0.542 0.460 0.813
Ge 0.547 0.457 0.558
Ge 0.015 0.502 0.315
Ge 0.012 0.519 0.064
Ge 0.478 0.996 0.810
Ge 0.476 0.995 0.560
Ge 0.544 0.463 0.311
Ge 0.536 0.465 0.063
Se 0.624 0.963 0.184
Se 0.036 0.392 0.686
Se 0.424 0.593 0.936
Se 0.423 0.582 0.685
Se 0.016 0.385 0.443
Se 0.618 0.960 0.433
Se 0.823 0.715 0.552
Se 0.829 0.715 0.809
Se 0.164 0.585 0.557
Se 0.189 0.555 0.817
Se 0.558 0.267 0.307
Se 0.550 0.267 0.558
Se 0.735 0.465 0.554
Se 0.736 0.455 0.811
Se 0.450 0.819 0.306
Se 0.443 0.821 0.556
Se 0.296 0.182 0.067
Se 0.299 0.182 0.311
Se 0.615 0.969 0.685
Se 0.042 0.376 0.186
Se 0.433 0.592 0.435
Se 0.406 0.578 0.189
Se 0.035 0.388 0.937
Se 0.617 0.967 0.935
Se 0.830 0.710 0.067
Se 0.829 0.698 0.313
Se 0.191 0.546 0.064
Se 0.179 0.551 0.318
Se 0.531 0.275 0.817
Se 0.528 0.277 0.060
Se 0.726 0.468 0.072
Se 0.726 0.482 0.307
Se 0.438 0.825 0.810
Se 0.446 0.822 0.066
Se 0.292 0.178 0.552
Se 0.291 0.183 0.811
Cl 0.976 0.171 0.329
Cl 0.170 0.865 0.418
Cl 0.865 0.031 0.493
Cl 0.925 0.926 0.266
Li has 3 or 4 Se/Cl at 2.26–2.73 Å; La has 7 or 8 Se/Cl at 2.78–3.44 Å; Y has 7 or 8 Se at 2.86–3.36 Å; Ge has 4 Se at 2.27–2.48 Å.
Volume 30.43 Å³/atom. Energy +4.0 meV/atom.

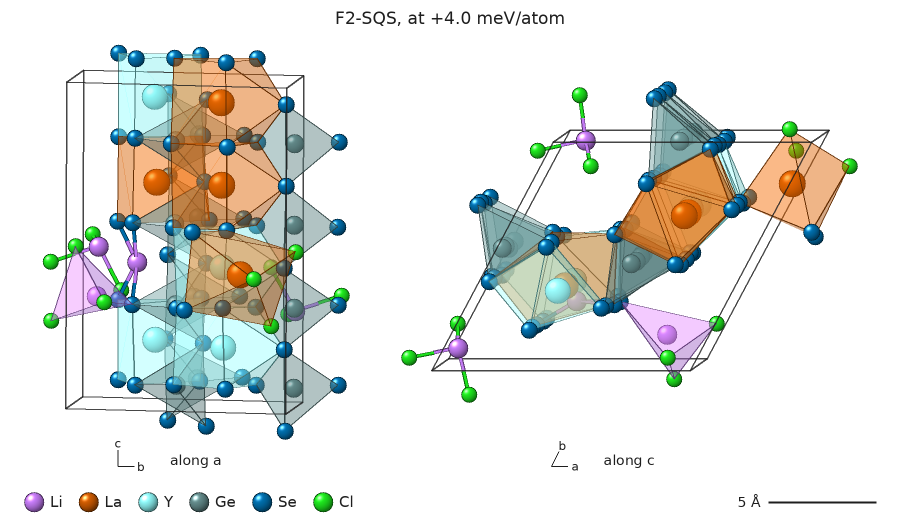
F2-SQS, at +4.0 meV/atom, seen along a (left) and along c (right), with its conventional cell outlined. Polyhedra are drawn round Li, La, Y and Ge where four to nine neighbours enclose it.

## Framework F3

Framework F3 was taken from state S10. In its cell of 64 atoms, Y and La share sites, which gives 70 arrangements. With the shared sites taken as alike it has space group P1, and 1 symmetry operations map the cell on itself. Symmetry leaves 70 distinct ones, and all were relaxed.

At 300 K, kT = 0.02585 eV. For F3, the 10 largest terms g exp(−ΔE/kT), with ΔE in eV for the cell of 64 atoms above its lowest ordering, and g the number of arrangements that an ordering stands for:
1 × exp(−0.0000/0.02585) = 1
1 × exp(−0.0029/0.02585) = 0.8946
1 × exp(−0.0109/0.02585) = 0.6549
1 × exp(−0.0140/0.02585) = 0.5829
1 × exp(−0.0551/0.02585) = 0.1187
1 × exp(−0.1462/0.02585) = 0.003494
1 × exp(−0.1740/0.02585) = 0.001196
1 × exp(−0.1750/0.02585) = 0.00115
1 × exp(−0.1786/0.02585) = 0.0009983
1 × exp(−0.1864/0.02585) = 0.0007399
The other 60 orderings add 0.003857.
Z = 3.262, so F = −kT ln Z = -0.0306 eV for the cell, or -0.48 meV/atom. The mean ΔE is 0.0081 eV, so S = ln Z + ⟨ΔE⟩/kT = 1.182 + 0.314 = 1.496 k for the cell, against ln 70 = 4.248 k for a random arrangement.

At 900 K, kT = 0.07756 eV. For F3, the 10 largest terms g exp(−ΔE/kT), with ΔE in eV for the cell of 64 atoms above its lowest ordering, and g the number of arrangements that an ordering stands for:
1 × exp(−0.0000/0.07756) = 1
1 × exp(−0.0029/0.07756) = 0.9635
1 × exp(−0.0109/0.07756) = 0.8684
1 × exp(−0.0140/0.07756) = 0.8354
1 × exp(−0.0551/0.07756) = 0.4914
1 × exp(−0.1462/0.07756) = 0.1517
1 × exp(−0.1740/0.07756) = 0.1061
1 × exp(−0.1750/0.07756) = 0.1048
1 × exp(−0.1786/0.07756) = 0.09994
1 × exp(−0.1864/0.07756) = 0.09045
The other 60 orderings add 1.309.
Z = 6.02, so F = −kT ln Z = -0.1392 eV for the cell, or -2.18 meV/atom. The mean ΔE is 0.0777 eV, so S = ln Z + ⟨ΔE⟩/kT = 1.795 + 1.002 = 2.797 k for the cell, against ln 70 = 4.248 k for a random arrangement.

For F3 against temperature: the mean energy and the free energy of the arrangements (meV/atom above the lowest state, without vibrations), their entropy and heat capacity (k per atom), the lowest ordering's share, and the Warren–Cowley parameters of nearest shared sites (Y-La), which are negative where unlike neighbours are commoner than by chance. Where the atoms' sizes differ much, that shell can miss the longer bonds, and since the parameters are normalised by the overall composition they can then pass their usual bounds. An ordering's symmetry copies count as arrangements here. A random arrangement's entropy is 0.066 k per atom.
100 K: E +1.4, F +1.2, S 0.019, C 0.005, lowest 46%, α 0.27
200 K: E +1.4, F +1.1, S 0.022, C 0.004, lowest 35%, α 0.13
300 K: E +1.5, F +0.9, S 0.023, C 0.005, lowest 31%, α 0.08
450 K: E +1.6, F +0.5, S 0.027, C 0.014, lowest 27%, α 0.03
600 K: E +1.8, F +0.2, S 0.033, C 0.024, lowest 23%, α 0.01
750 K: E +2.2, F -0.3, S 0.038, C 0.029, lowest 20%, α -0.01
900 K: E +2.6, F -0.8, S 0.044, C 0.028, lowest 17%, α -0.03
1050 K: E +2.9, F -1.4, S 0.048, C 0.026, lowest 14%, α -0.04
1200 K: E +3.2, F -2.1, S 0.051, C 0.023, lowest 12%, α -0.05
1500 K: E +3.8, F -3.5, S 0.056, C 0.018, lowest 9.3%, α -0.07
1800 K: E +4.2, F -4.9, S 0.059, C 0.014, lowest 7.5%, α -0.09

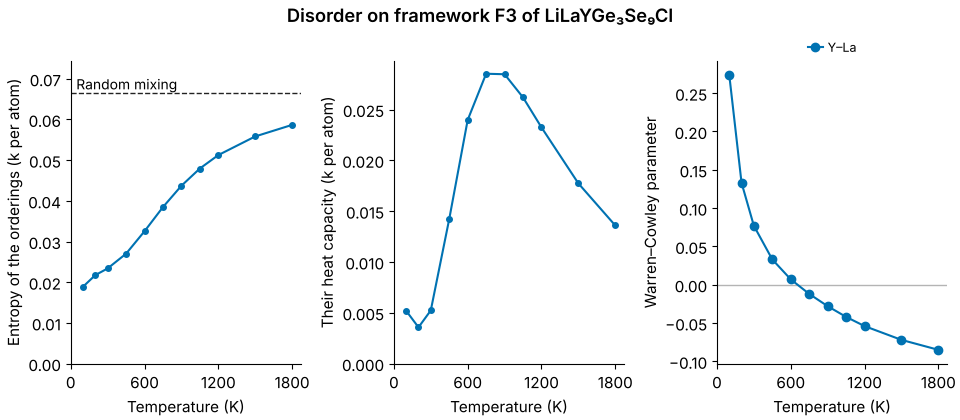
The orderings of framework F3 in equilibrium, without vibrations. Their entropy is 0.023 k per atom at 300 K and 0.044 at 900 K, against 0.066 for random mixing. A negative Warren–Cowley parameter means that unlike neighbours are commoner than by chance.

The lowest ordering of F3:
P1; a 12.031, b 12.072, c 15.137, α 90.1, β 90.2, γ 117.7
Li 0.096 0.843 0.432
Li 0.129 0.171 0.497
Li 0.246 0.581 0.423
Li 0.968 0.914 0.577
La 0.351 0.666 0.659
La 0.802 0.017 0.427
La 0.358 0.674 0.186
La 0.351 0.671 0.922
Y 0.685 0.340 0.674
Y 0.674 0.350 0.422
Y 0.686 0.345 0.172
Y 0.686 0.341 0.923
Ge 0.509 0.985 0.543
Ge 0.523 0.991 0.298
Ge 0.988 0.514 0.550
Ge 0.990 0.519 0.297
Ge 0.464 0.460 0.796
Ge 0.459 0.451 0.546
Ge 0.525 0.989 0.047
Ge 0.522 0.987 0.795
Ge 0.995 0.519 0.049
Ge 0.993 0.517 0.797
Ge 0.460 0.456 0.297
Ge 0.465 0.461 0.048
Se 0.967 0.381 0.173
Se 0.391 0.991 0.416
Se 0.580 0.588 0.922
Se 0.575 0.586 0.669
Se 0.388 0.963 0.173
Se 0.965 0.381 0.423
Se 0.714 0.178 0.300
Se 0.702 0.172 0.542
Se 0.564 0.826 0.537
Se 0.560 0.816 0.792
Se 0.266 0.445 0.298
Se 0.258 0.427 0.545
Se 0.475 0.271 0.291
Se 0.477 0.269 0.552
Se 0.810 0.541 0.552
Se 0.812 0.541 0.798
Se 0.170 0.706 0.306
Se 0.168 0.700 0.541
Se 0.966 0.378 0.673
Se 0.388 0.964 0.921
Se 0.590 0.564 0.423
Se 0.582 0.587 0.174
Se 0.382 0.962 0.672
Se 0.969 0.382 0.923
Se 0.712 0.170 0.797
Se 0.713 0.174 0.049
Se 0.563 0.819 0.050
Se 0.586 0.837 0.301
Se 0.269 0.452 0.794
Se 0.272 0.457 0.051
Se 0.481 0.276 0.797
Se 0.482 0.277 0.046
Se 0.814 0.543 0.047
Se 0.812 0.545 0.297
Se 0.174 0.705 0.792
Se 0.176 0.707 0.053
Cl 0.170 0.005 0.535
Cl 0.874 0.827 0.442
Cl 0.937 0.087 0.585
Cl 0.032 0.136 0.356
Li has 3 to 5 Se/Cl at 2.25–3.10 Å (uncounted ones from 3.16); La has 7 or 8 Se/Cl at 2.68–3.42 Å; Y has 7 or 8 Se at 2.87–3.35 Å; Ge has 4 Se at 2.28–2.47 Å.
Volume 30.42 Å³/atom. Energy +1.3 meV/atom.

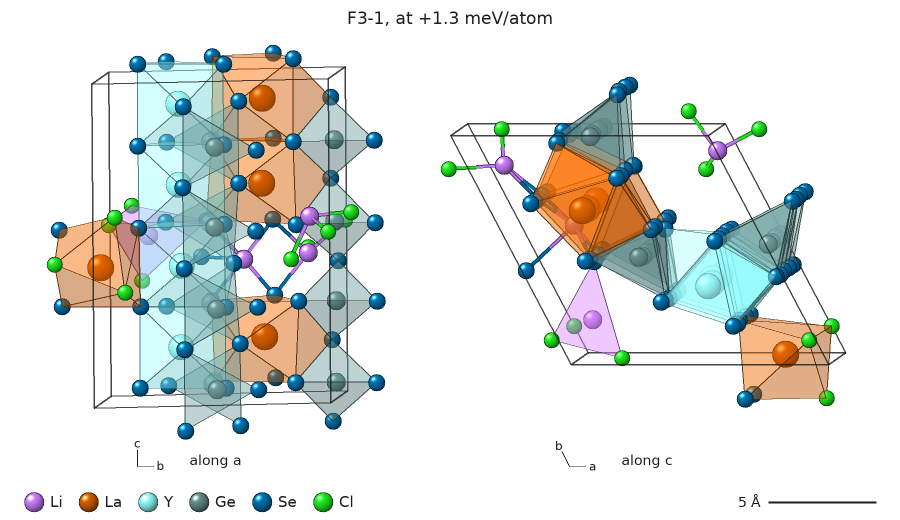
F3-1, at +1.3 meV/atom, seen along a (left) and along c (right), with its conventional cell outlined. Polyhedra are drawn round Li, La, Y and Ge where four to nine neighbours enclose it.

The special quasirandom structure of F3, relaxed:
P1; a 12.073, b 12.088, c 15.244, α 90.1, β 90.3, γ 118.6
Li 0.167 0.851 0.432
Li 0.106 0.155 0.503
Li 0.266 0.591 0.427
Li 0.947 0.879 0.557
La 0.665 0.339 0.423
La 0.361 0.675 0.182
La 0.679 0.346 0.172
La 0.680 0.349 0.920
Y 0.355 0.664 0.665
Y 0.688 0.342 0.673
Y 0.788 0.001 0.434
Y 0.352 0.679 0.920
Ge 0.511 0.984 0.547
Ge 0.530 0.991 0.296
Ge 0.992 0.520 0.550
Ge 0.993 0.528 0.298
Ge 0.467 0.462 0.795
Ge 0.456 0.449 0.548
Ge 0.531 0.988 0.045
Ge 0.524 0.988 0.794
Ge 0.999 0.526 0.048
Ge 0.998 0.519 0.796
Ge 0.451 0.449 0.297
Ge 0.463 0.458 0.045
Se 0.975 0.392 0.174
Se 0.412 0.014 0.417
Se 0.595 0.577 0.922
Se 0.575 0.592 0.669
Se 0.397 0.966 0.171
Se 0.967 0.390 0.424
Se 0.726 0.171 0.300
Se 0.709 0.165 0.548
Se 0.547 0.814 0.537
Se 0.550 0.810 0.793
Se 0.261 0.446 0.297
Se 0.259 0.434 0.552
Se 0.451 0.258 0.291
Se 0.468 0.264 0.560
Se 0.816 0.551 0.553
Se 0.825 0.554 0.791
Se 0.181 0.713 0.304
Se 0.185 0.699 0.548
Se 0.965 0.379 0.672
Se 0.392 0.964 0.921
Se 0.582 0.558 0.423
Se 0.582 0.577 0.174
Se 0.382 0.961 0.672
Se 0.970 0.386 0.923
Se 0.715 0.171 0.793
Se 0.721 0.173 0.047
Se 0.559 0.812 0.042
Se 0.582 0.831 0.306
Se 0.279 0.469 0.799
Se 0.277 0.469 0.041
Se 0.471 0.273 0.788
Se 0.458 0.265 0.044
Se 0.828 0.563 0.048
Se 0.818 0.558 0.300
Se 0.188 0.704 0.791
Se 0.188 0.712 0.046
Cl 0.155 0.992 0.526
Cl 0.842 0.822 0.425
Cl 0.910 0.048 0.586
Cl 0.004 0.138 0.368
Li has 3 or 4 Se/Cl at 2.26–2.86 Å; La has 8 Se at 2.98–3.52 Å; Y has 7 or 8 Se/Cl at 2.54–3.45 Å; Ge has 4 Se at 2.27–2.48 Å.
Volume 30.53 Å³/atom. Energy +8.8 meV/atom.

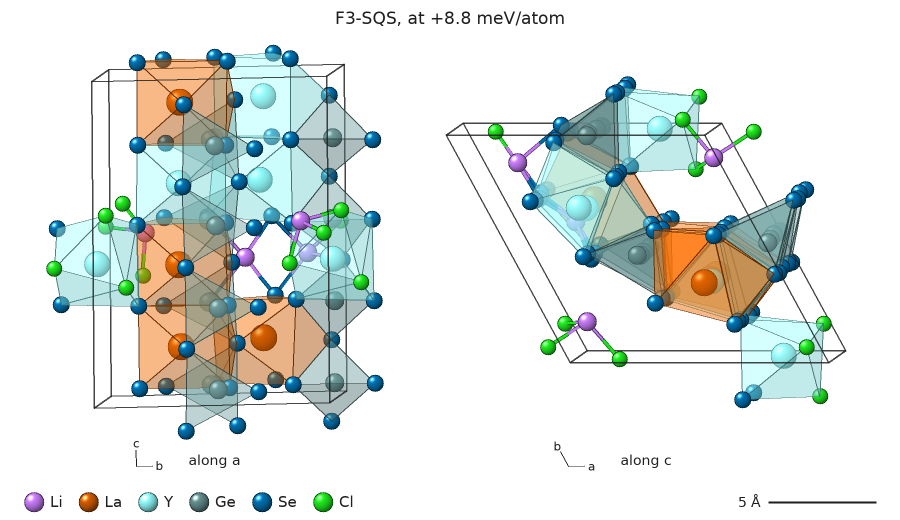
F3-SQS, at +8.8 meV/atom, seen along a (left) and along c (right), with its conventional cell outlined. Polyhedra are drawn round La, Y and Ge.

## Framework F4

Framework F4 was taken from state S1913. In its cell of 64 atoms, Y and La share sites, which gives 70 arrangements. With the shared sites taken as alike it has space group P63, and 4 symmetry operations map the cell on itself. Symmetry leaves 22 distinct ones, and all were relaxed.

At 300 K, kT = 0.02585 eV. For F4, the 10 largest terms g exp(−ΔE/kT), with ΔE in eV for the cell of 64 atoms above its lowest ordering, and g the number of arrangements that an ordering stands for:
1 × exp(−0.0000/0.02585) = 1
4 × exp(−0.0592/0.02585) = 0.4051
4 × exp(−0.0705/0.02585) = 0.262
4 × exp(−0.0751/0.02585) = 0.2192
4 × exp(−0.0787/0.02585) = 0.1909
4 × exp(−0.1245/0.02585) = 0.03235
2 × exp(−0.1100/0.02585) = 0.02837
4 × exp(−0.1380/0.02585) = 0.01923
4 × exp(−0.1391/0.02585) = 0.01844
4 × exp(−0.1481/0.02585) = 0.01301
The other 12 orderings add 0.02045.
Z = 2.209, so F = −kT ln Z = -0.0205 eV for the cell, or -0.32 meV/atom. The mean ΔE is 0.0413 eV, so S = ln Z + ⟨ΔE⟩/kT = 0.793 + 1.596 = 2.388 k for the cell, against ln 70 = 4.248 k for a random arrangement.

At 900 K, kT = 0.07756 eV. For F4, the 10 largest terms g exp(−ΔE/kT), with ΔE in eV for the cell of 64 atoms above its lowest ordering, and g the number of arrangements that an ordering stands for:
4 × exp(−0.0592/0.07756) = 1.864
4 × exp(−0.0705/0.07756) = 1.612
4 × exp(−0.0751/0.07756) = 1.519
4 × exp(−0.0787/0.07756) = 1.451
1 × exp(−0.0000/0.07756) = 1
4 × exp(−0.1245/0.07756) = 0.8029
4 × exp(−0.1380/0.07756) = 0.6751
4 × exp(−0.1391/0.07756) = 0.6657
4 × exp(−0.1481/0.07756) = 0.5926
2 × exp(−0.1100/0.07756) = 0.4841
The other 12 orderings add 1.21.
Z = 11.88, so F = −kT ln Z = -0.1919 eV for the cell, or -3.00 meV/atom. The mean ΔE is 0.0946 eV, so S = ln Z + ⟨ΔE⟩/kT = 2.475 + 1.220 = 3.695 k for the cell, against ln 70 = 4.248 k for a random arrangement.

For F4 against temperature: the mean energy and the free energy of the arrangements (meV/atom above the lowest state, without vibrations), their entropy and heat capacity (k per atom), the lowest ordering's share, and the Warren–Cowley parameters of nearest shared sites (Y-La), which are negative where unlike neighbours are commoner than by chance. Where the atoms' sizes differ much, that shell can miss the longer bonds, and since the parameters are normalised by the overall composition they can then pass their usual bounds. An ordering's symmetry copies count as arrangements here. A random arrangement's entropy is 0.066 k per atom.
100 K: E +76.7, F +76.7, S 0.001, C 0.006, lowest 99%, α -0.71
200 K: E +76.9, F +76.6, S 0.019, C 0.048, lowest 77%, α -0.60
300 K: E +77.3, F +76.4, S 0.037, C 0.039, lowest 45%, α -0.44
450 K: E +77.7, F +75.8, S 0.049, C 0.020, lowest 23%, α -0.32
600 K: E +77.9, F +75.1, S 0.053, C 0.013, lowest 15%, α -0.27
750 K: E +78.0, F +74.4, S 0.056, C 0.010, lowest 11%, α -0.24
900 K: E +78.2, F +73.7, S 0.058, C 0.009, lowest 8.4%, α -0.23
1050 K: E +78.3, F +72.9, S 0.059, C 0.008, lowest 7.0%, α -0.21
1200 K: E +78.4, F +72.1, S 0.060, C 0.008, lowest 6.1%, α -0.20
1500 K: E +78.6, F +70.6, S 0.062, C 0.006, lowest 4.9%, α -0.19
1800 K: E +78.7, F +69.0, S 0.063, C 0.005, lowest 4.2%, α -0.18

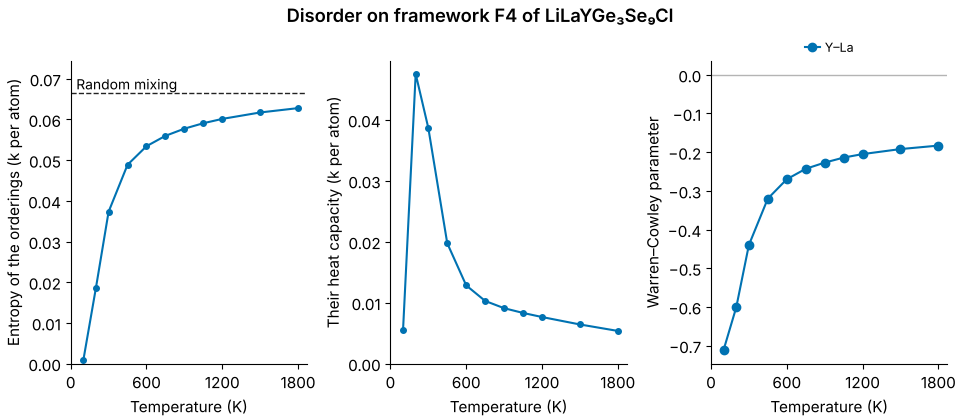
The orderings of framework F4 in equilibrium, without vibrations. Their entropy is 0.037 k per atom at 300 K and 0.058 at 900 K, against 0.066 for random mixing. A negative Warren–Cowley parameter means that unlike neighbours are commoner than by chance.

The lowest ordering of F4:
P1; a 9.069, b 11.235, c 15.707, α 90.0, β 90.0, γ 90.0
Li 0.500 0.354 0.167
Li 0.000 0.354 0.667
Li 0.000 0.853 0.333
Li 0.500 0.854 0.833
La 0.000 0.497 0.000
La 0.500 0.498 0.500
La 0.000 0.997 0.000
La 0.500 0.997 0.500
Y 0.500 0.715 0.167
Y 0.000 0.716 0.667
Y 0.500 0.215 0.833
Y 0.000 0.215 0.333
Ge 0.829 0.047 0.756
Ge 0.220 0.047 0.707
Ge 0.329 0.046 0.256
Ge 0.720 0.046 0.207
Ge 0.951 0.047 0.536
Ge 0.451 0.046 0.036
Ge 0.280 0.547 0.793
Ge 0.049 0.547 0.464
Ge 0.549 0.546 0.964
Ge 0.671 0.547 0.744
Ge 0.172 0.546 0.244
Ge 0.780 0.547 0.293
Se 0.214 0.014 0.385
Se 0.714 0.014 0.885
Se 0.471 0.014 0.701
Se 0.971 0.013 0.201
Se 0.316 0.013 0.914
Se 0.816 0.014 0.414
Se 0.540 0.236 0.025
Se 0.268 0.236 0.218
Se 0.193 0.236 0.758
Se 0.768 0.236 0.718
Se 0.040 0.236 0.525
Se 0.693 0.236 0.258
Se 0.714 0.433 0.874
Se 0.833 0.433 0.420
Se 0.955 0.433 0.206
Se 0.214 0.433 0.374
Se 0.454 0.433 0.706
Se 0.332 0.433 0.920
Se 0.287 0.513 0.115
Se 0.787 0.514 0.615
Se 0.530 0.514 0.299
Se 0.184 0.514 0.586
Se 0.685 0.513 0.086
Se 0.029 0.514 0.799
Se 0.307 0.736 0.743
Se 0.733 0.736 0.782
Se 0.461 0.736 0.975
Se 0.233 0.736 0.282
Se 0.960 0.736 0.475
Se 0.808 0.736 0.242
Se 0.668 0.933 0.080
Se 0.046 0.933 0.794
Se 0.286 0.933 0.126
Se 0.546 0.933 0.294
Se 0.168 0.933 0.580
Se 0.787 0.933 0.626
Cl 0.501 0.247 0.500
Cl 0.001 0.247 0.000
Cl 0.001 0.746 0.000
Cl 0.500 0.747 0.501
Li has 6 Se at 2.61–2.77 Å; La has 8 Se/Cl at 2.80–3.35 Å; Y has 9 Se at 3.04–3.19 Å; Ge has 4 Se at 2.28–2.44 Å.
Volume 25.01 Å³/atom. Energy +76.7 meV/atom.

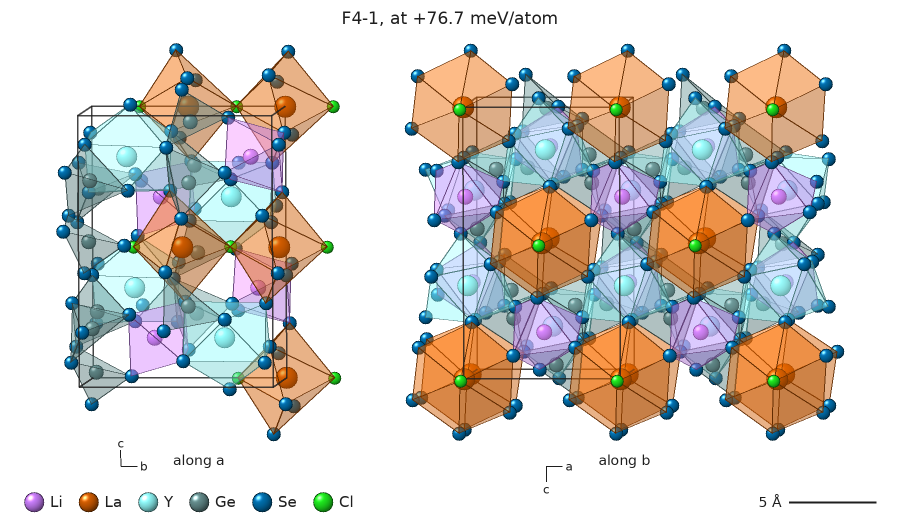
F4-1, at +76.7 meV/atom, seen along a (left) and along b (right), with its conventional cell outlined. Polyhedra are drawn round Li, La, Y and Ge.

The special quasirandom structure of F4, relaxed:
P1; a 9.081, b 11.201, c 15.707, α 90.0, β 90.0, γ 90.0
Li 0.502 0.354 0.162
Li 0.998 0.354 0.672
Li 0.000 0.853 0.336
Li 0.501 0.854 0.830
La 0.500 0.496 0.502
La 0.500 0.717 0.165
La 0.502 0.996 0.502
La 0.001 0.217 0.333
Y 0.998 0.493 0.999
Y 0.000 0.716 0.668
Y 0.999 0.994 0.998
Y 0.499 0.217 0.833
Ge 0.830 0.047 0.757
Ge 0.220 0.048 0.709
Ge 0.331 0.048 0.257
Ge 0.722 0.048 0.204
Ge 0.951 0.046 0.537
Ge 0.448 0.048 0.036
Ge 0.281 0.548 0.795
Ge 0.049 0.548 0.465
Ge 0.553 0.546 0.962
Ge 0.672 0.546 0.744
Ge 0.169 0.549 0.241
Ge 0.779 0.547 0.292
Se 0.218 0.007 0.386
Se 0.721 0.013 0.888
Se 0.471 0.015 0.703
Se 0.971 0.007 0.191
Se 0.306 0.011 0.917
Se 0.814 0.008 0.416
Se 0.539 0.237 0.022
Se 0.276 0.239 0.217
Se 0.193 0.237 0.760
Se 0.765 0.235 0.717
Se 0.039 0.237 0.531
Se 0.689 0.237 0.253
Se 0.718 0.432 0.873
Se 0.830 0.438 0.421
Se 0.952 0.438 0.204
Se 0.215 0.439 0.374
Se 0.454 0.433 0.707
Se 0.336 0.432 0.920
Se 0.275 0.508 0.110
Se 0.788 0.513 0.616
Se 0.529 0.506 0.300
Se 0.183 0.511 0.587
Se 0.697 0.510 0.081
Se 0.030 0.514 0.807
Se 0.307 0.736 0.741
Se 0.733 0.736 0.783
Se 0.461 0.736 0.969
Se 0.227 0.738 0.283
Se 0.962 0.738 0.478
Se 0.811 0.738 0.247
Se 0.668 0.937 0.076
Se 0.046 0.934 0.795
Se 0.283 0.939 0.126
Se 0.549 0.938 0.294
Se 0.169 0.933 0.582
Se 0.787 0.932 0.627
Cl 0.500 0.246 0.500
Cl 0.000 0.247 0.999
Cl 0.999 0.747 0.000
Cl 0.500 0.746 0.499
Li has 6 Se at 2.57–2.87 Å; La has 8 or 9 Se/Cl at 2.79–3.36 Å; Y has 8 or 9 Se/Cl at 2.76–3.38 Å; Ge has 4 Se at 2.28–2.45 Å.
Volume 24.96 Å³/atom. Energy +81.4 meV/atom.

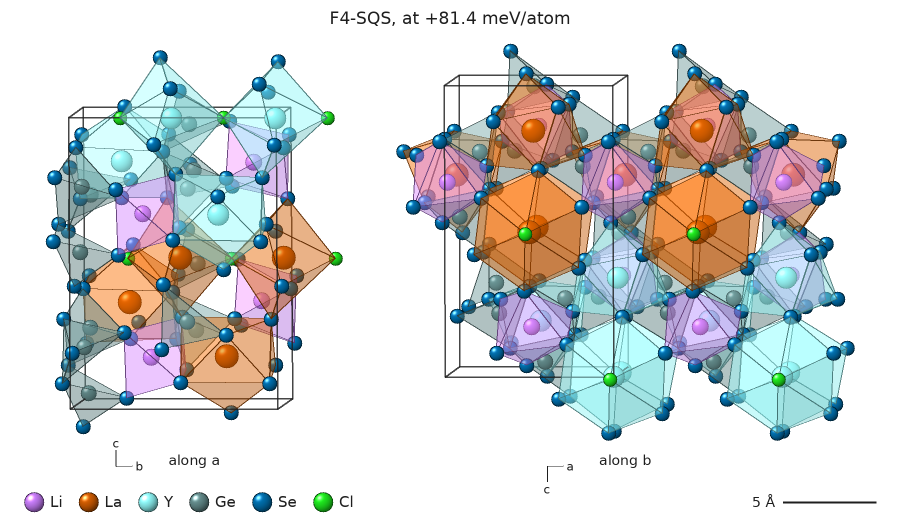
F4-SQS, at +81.4 meV/atom, seen along a (left) and along b (right), with its conventional cell outlined. Polyhedra are drawn round Li, La, Y and Ge.

## Competing phases

385 phases of these elements were relaxed in the same potential. They are known or predicted structures, some with an element swapped. The lowest mixture of them with the composition LiLaYGe3Se9Cl, by shares of the atoms, with formation energies in eV per atom:
0.0167 of LaCl3 (P63/m), -2.6890
0.1000 of LiCl (Fm-3m), -2.0529
0.5250 of GeSe2 (I-42d), -0.3264
0.2083 of LaY3Se6 (P21/m), -2.2454
0.1500 of LiLa3GeSe7 (P63), -1.7831
The mixture's formation energy is -1.1567 and that of the lowest state of LiLaYGe3Se9Cl is -1.0871 eV per atom, so the crystal lies 69.7 meV/atom above the mixture at 0 K, without zero-point energy. At 0 K in this potential, LiLaYGe3Se9Cl is unstable against decomposition into LaCl3, LiCl, GeSe2, LaY3Se6 and LiLa3GeSe7. A competing phase that the list lacks would raise that height.

Other phases, with the space group that each started in, its formation energy in eV per atom and its height in meV per atom above that mixture's plane, which isn't unique, as the mixture has fewer phases than elements:
GeSe (R-3m) -0.252, 0
La6Ge3Se14 (P3) -1.664, 0
LaGeSe3 (P21/c) -1.340, +2
GeSe (Pnma) -0.250, +2
Y2Se3 (Pnma) -2.194, +4
GeSe2 (P21/c) -0.322, +5
LiCl (P63mc) -2.048, +5
GeSe2 (Fdd2) -0.319, +7
Y2Se3 (Fddd) -2.190, +8
LaSeCl (Pnma) -2.511, +11
Y6Ge3Se14 (P3) -1.528, +12
LaYSe3 (Pnma) -2.277, +16
LiCl (P63/mmc) -2.034, +18
La4Y11Se22 (C2/m) -2.253, +19
Y2Se3 (P21/m) -2.179, +20
LiYSe2 (R-3m) -1.981, +20
LiLaCl4 (I41/a) -2.454, +23
Y8Se15 (C2) -1.946, +27
Ge (Fd-3m) 0.000, +28
Li3YCl6 (P321) -2.231, +29
YSeCl (Pmmn) -2.334, +30
LaSeCl (P4/nmm) -2.492, +30
LiYCl4 (I41/a) -2.368, +30
La3YSe6 (Pnnm) -2.308, +32
GeSe (R3m) -0.219, +32
LaCl3 (Cmcm) -2.654, +35
Ge (P63/mmc) 0.008, +36
La10Se19 (P42/n) -2.085, +39
Ge4Se9 (Pca21) -0.299, +39
LiYSe2 (I41/amd) -1.960, +41
LaSe2 (P21/c) -2.027, +42
LaSe2 (P4bm) -2.024, +45
LiYCl4 (P-1) -2.353, +45
Ge (P63/mmc) 0.018, +45
LiGeSe2 (P-1) -0.766, +47
GeSe (Fm-3m) -0.203, +49
LaSe2 (Pma2) -2.019, +50
YCl3 (C2/m) -2.518, +52
YCl3 (R-3) -2.518, +53
Li3YCl6 (P21/c) -2.204, +56
YCl3 (R-3c) -2.515, +56
Y3Se4Cl (Pna21) -2.204, +56
YSe2 (P21/c) -1.853, +58
YCl3 (P42/mnm) -2.512, +58
La2Se3 (Pnma) -2.327, +61
La3Se4Cl (Pna21) -2.376, +62
La2Se3 (I-42d) -2.322, +65
YSe2 (P-4b2) -1.838, +73
Li2GeSe3 (Cc) -0.926, +74
YSe2 (P4/nmm) -1.832, +80
Li3LaCl6 (P321) -2.227, +81
LaSe2 (P4/nmm) -1.984, +85
Y5Se7 (C2/m) -2.182, +88
YSe2 (Immm) -1.818, +93
Li4GeSe4 (P42/nmc) -1.123, +101
La3Se5 (P63/mcm) -2.166, +102
Li4Ge2Se5 (P-1) -0.944, +104
Li2GeSe3 (P21/c) -0.889, +111
LiLa8Se12 (Cc) -2.261, +121
Y2Se5 (Cmcm) -1.577, +129
Li3GeSe3 (P21/c) -1.046, +136
Li4GeSe4 (Cmcm) -1.088, +137
Li2GeSe3 (P-1) -0.862, +138
Li3YSe3 (R-3) -1.721, +139
La39Se56 (P1) -2.293, +145
Y3Se4 (C2/m) -2.173, +148
Li3Y5Se8 (R-3m) -2.003, +155
Li3GeSe3 (C2/c) -1.021, +160
La4YSe7 (Cm) -2.266, +162
LaY2Se4 (Cmcm) -2.227, +162
LiLaSe2 (R-3m) -1.958, +162
YSe3 (Cmcm) -1.385, +167
Li2GeSe4 (P21/c) -0.753, +172
Ge2Se3Cl2 (P-3) -0.555, +181
LiLaSe2 (I41/amd) -1.939, +181
Y3Se4 (C2/m) -2.132, +189
La5Se7 (C2/m) -2.272, +195
LiY2Se3 (C2/m) -2.008, +202
Li3LaSe3 (R-3) -1.726, +203
LiY2Se3 (Immm) -2.005, +206
Li2Se (Fm-3m) -1.463, +211
GeSeCl (C2/m) -0.566, +213
LiLa4Se6 (R-3c) -2.159, +218
La3Se4 (I-43d) -2.297, +227
LiY6Se8 (Fm-3m) -2.078, +240
Li2Se (Pnma) -1.413, +261
LiGeCl3 (R3c) -1.285, +275
Y5Se6 (C2/m) -2.155, +278
LiGeCl3 (R3m) -1.279, +281
LiY3Se4 (Pm-3m) -2.029, +286
La2Cl5 (P21/m) -2.517, +294
GeSeCl2 (Pnna) -0.733, +310
LaY4Se6 (Cmcm) -2.164, +312
LiGeCl3 (P21/m) -1.238, +322
LiSe (P63/mmc) -1.042, +332
LiSe (P-1) -1.041, +333
LiLa2Se3 (Immm) -2.033, +335
La3Se4 (C2/m) -2.187, +337
LiY4Se5 (I4/m) -2.031, +347
LiY4Se5 (Immm) -2.027, +351
GeCl (R-3m) -0.554, +377
LiY5Se6 (C2/m) -2.035, +385
LiLa3Se4 (Pm-3m) -2.103, +390
Y5GeSe5 (C2/m) -1.996, +396
LiSe2 (I-42d) -0.675, +399
La5Se6 (C2/m) -2.238, +411
YCl4 (C2/m) -1.992, +431
La6YSe8 (Fm-3m) -2.235, +440
Ge3Cl8 (F-43c) -0.900, +441
LiLa4Se5 (I4) -2.121, +446
GeCl2 (P21/c) -0.777, +454
GeCl2 (Pnma) -0.769, +463
GeCl4 (Pa-3) -1.009, +463
GeCl4 (P21/c) -1.009, +463
GeCl4 (C2/c) -1.008, +464
GeCl2 (C2/c) -0.767, +465
Se (P3221) 0.000, +476
Se (P3121) 0.000, +476
LiLa5Se6 (C2/m) -2.139, +478
LaCl4 (P-1) -2.028, +490
Se (P21/c) 0.020, +496
Se (P21/c) 0.020, +496
YSe (Fm-3m) -2.037, +591
YSe (P63/mmc) -2.034, +595
LaY4Se5 (R-3m) -2.078, +598
LaY2Se3 (P-3m1) -2.105, +602
LaY3Se4 (P63/mmc) -2.084, +604
LaY5Se6 (C2/m) -2.064, +604
LaYSe2 (R-3m) -2.141, +606
La3Y5Se8 (R-3m) -2.105, +612
La2YSe3 (P-3m1) -2.167, +620
La5Y3Se8 (R-3m) -2.154, +623
La3YSe4 (Cmmm) -2.174, +632
La5YSe6 (C2/m) -2.194, +632
LaSe (Fm-3m) -2.230, +636
La4YSe5 (I4/m) -2.182, +636
YCl2 (R3m) -2.177, +639
LaCl2 (P63/m) -2.327, +647
LiCl2 (P-1) -1.330, +649
Y6GeSe5 (C2/m) -1.937, +654
La2SeCl2 (R-3m) -2.274, +657
LaCl2 (I4/mmm) -2.312, +662
Y5GeSe4 (I4/m) -1.913, +670
YCl5 (Pm) -1.647, +678
YSe (P-6m2) -1.950, +679
Y4GeSe3 (I4/mmm) -1.877, +696
Y10Ge3Se7 (C2/m) -1.834, +727
LaCl2 (P63/mmc) -2.247, +727
La8GeSe7 (Fm-3m) -2.105, +732
YGe3 (Cmcm) -0.481, +735
Y3GeSe2 (Immm) -1.806, +748
La6GeSe5 (C2/m) -2.064, +764
La5GeSe4 (I4/m) -2.029, +792
Y3GeSe2 (P-3m1) -1.747, +807
Y2Ge5 (Pmmn) -0.559, +827
Y2GeCl2 (P-3m1) -1.820, +832
Y2GeCl2 (R-3m) -1.819, +833
La4GeSe3 (I4/mmm) -1.976, +834
La6Se5Cl (C2/m) -2.132, +847
Se2Cl (Pnma) -0.073, +855
LiGe (I41/a) -0.285, +865
La2Ge2Se (R-3m) -1.340, +869
Y3Ge3Cl2 (C2/m) -1.385, +877
La10Ge3Se7 (C2/m) -1.915, +883
Se3Cl2 (P21/c) -0.134, +885
Y7Cl12 (R-3) -2.033, +887
LiGe (I41/amd) -0.263, +887
La5Se4Cl (I4/mmm) -2.101, +900
LiGe (P2/m) -0.247, +902
Y2GeSe (I41/amd) -1.610, +906
LiGe (P21/c) -0.240, +910
La3GeSe2 (Immm) -1.874, +917
Y5Cl8 (C2/m) -2.048, +920
Y2GeSe (R-3m) -1.589, +928
La4Se2Cl3 (P-3m1) -2.121, +932
Se5Cl3 (P1) -0.051, +934
La3Ge3Cl2 (C2/m) -1.504, +935
Y2Cl3 (C2/m) -2.077, +936
YGe2 (Cmcm) -0.660, +952
La4Se3Cl (P2/c) -2.080, +956
LiCl3 (P21/m) -0.975, +968
La8Ge3Se5 (R-3m) -1.807, +974
Li5Ge4 (C2/m) -0.290, +985
La2GeCl2 (P-3m1) -1.855, +986
SeCl (Fdd2) -0.167, +988
SeCl (P21/c) -0.166, +989
Y6Se5 (C2/m) -1.833, +991
SeCl (Aea2) -0.162, +992
La2GeCl2 (R-3m) -1.842, +999
La6SeCl8 (R-3) -2.096, +1016
Y4Ge7 (C2221) -0.724, +1033
Li4Ge3 (Immm) -0.275, +1035
Y3Ge5 (Fdd2) -0.766, +1044
Y3Ge5 (P-62c) -0.762, +1048
La4GeCl5 (C2/m) -1.971, +1051
LaGe2 (I41/amd) -0.709, +1061
Y7Cl10 (C2/m) -1.964, +1083
La6Ge11 (P21/c) -0.779, +1093
Li3Ge2 (Cmcm) -0.274, +1100
La6Se5 (C2/m) -1.979, +1104
La2Cl3 (C2/m) -2.096, +1106
LiYGe2 (Pnma) -0.665, +1112
La4Ge7 (C2221) -0.806, +1122
Y2Ge3 (Immm) -0.798, +1132
La2GeSe (C2/c) -1.622, +1132
Li11Ge6 (Cmcm) -0.340, +1140
LiLaGe2 (Pnma) -0.745, +1150
La3Ge5 (Fdd2) -0.830, +1158
La3Ge5 (P-62c) -0.827, +1162
La6Ge3Cl5 (C2/m) -1.740, +1173
La3GeCl3 (I4132) -1.861, +1181
La3Ge5 (Cmcm) -0.800, +1188
LiLaGe2 (Cmcm) -0.708, +1188
Li2Ge (P-3m1) -0.331, +1193
Li2Ge (R-3m) -0.329, +1195
Y3Ge4 (Cmcm) -0.858, +1207
Y4Se3 (R-3m) -1.720, +1216
Li9Ge4 (C2/m) -0.365, +1216
Li9Ge4 (Cmcm) -0.359, +1222
Li9Ge4 (P63/mmc) -0.359, +1222
Li7Ge3 (P21/m) -0.371, +1228
Li5Ge2 (R-3m) -0.376, +1255
Li2YGe2 (I4/mmm) -0.611, +1265
LiCl5 (Cm) -0.640, +1266
Li13Ge5 (P-3m1) -0.377, +1272
Li8Ge3 (R-3m) -0.375, +1285
LaY2Ge4 (Immm) -0.847, +1285
La4Ge2Cl3 (P-3m1) -1.667, +1286
SeCl4 (C2/c) -0.274, +1288
La6Ge3Se2Cl (C2/m) -1.576, +1290
La2Ge3 (P-1) -0.826, +1293
Li2Y2Ge3 (Cmcm) -0.726, +1302
Li2LaGe2 (I4/mmm) -0.642, +1329
Li12Y11Ge16 (Immm) -0.724, +1335
LiLa2Ge3 (Fmmm) -0.805, +1339
Y5Ge6 (Cmmm) -0.845, +1343
Li3Ge (R-3m) -0.367, +1344
La2Ge3 (Imm2) -0.772, +1347
Li8Y7Ge10 (Cmmm) -0.724, +1353
Li2Y3Ge4 (C2/m) -0.745, +1366
Li3Ge (Fm-3m) -0.334, +1377
Li2La2Ge3 (Cmcm) -0.778, +1384
Li13Ge4 (Pbam) -0.359, +1385
Li4Y3Ge4 (Immm) -0.716, +1424
La3Ge4 (Cmcm) -0.840, +1428
Li12La11Ge16 (Immm) -0.764, +1428
Li7Ge2 (P-3m1) -0.345, +1429
Y3Se2 (R-3m) -1.630, +1429
Li7Ge2 (Cmmm) -0.339, +1434
YGe (Cmcm) -0.966, +1439
YGe (Pnma) -0.959, +1445
Li15Ge4 (I-43d) -0.352, +1448
Li8La7Ge10 (Cmmm) -0.757, +1453
Li7Ge2 (Pbam) -0.319, +1454
YGe (Cmcm) -0.940, +1465
Li3LaGe2 (C2/m) -0.549, +1472
LiY4Ge4 (Pnma) -0.912, +1478
Li2La3Ge4 (C2/m) -0.788, +1481
Li4YGe2 (P42/mnm) -0.502, +1488
La6Ge2SeCl3 (C2/m) -1.640, +1491
Li4Ge (P213) -0.329, +1494
Li4La3Ge4 (Immm) -0.724, +1546
La5Ge6 (Cmmm) -0.858, +1546
Li4LaGe2 (P42/mnm) -0.501, +1556
LiYGe (P-62m) -0.789, +1571
Y11Ge10 (I4/mmm) -0.946, +1571
La2GeCl (I41/amd) -1.465, +1628
La2GeCl (R-3m) -1.457, +1636
La3Ge2Cl (Immm) -1.298, +1644
Li5Ge (P-3m1) -0.249, +1649
YCl (R-3m) -1.648, +1660
Y5Ge3Cl (P63/mcm) -1.168, +1701
Li7La3Ge4 (C2/m) -0.568, +1702
Y5Ge4 (Pnma) -0.966, +1702
Y5Ge4 (P21/c) -0.966, +1702
LaGe (Cmcm) -0.918, +1724
LaGe (Pnma) -0.907, +1734
LaGe (Cmcm) -0.907, +1735
LiLa4Ge4 (Pnma) -0.857, +1743
Y4Ge3 (I-43d) -0.974, +1770
LiLa3Ge3 (C2/m) -0.809, +1780
LiLaGe (P-62m) -0.737, +1781
La2Y3Ge4 (P21/c) -0.980, +1794
LiLa2Ge2 (C2/m) -0.770, +1798
LaCl (P63/mmc) -1.729, +1815
Li2La3Ge3 (Cmcm) -0.728, +1821
Cl2 (Cmce) 0.000, +1834
La5Ge3Se (P63/mcm) -1.130, +1852
La11Ge10 (I4/mmm) -0.883, +1883
Li8Ge (I4/mmm) -0.138, +1885
Cl2 (P42/ncm) 0.080, +1914
LaCl (R-3m) -1.588, +1956
La8Ge5Se (I-4) -1.053, +1994
Y2Se (Cmcm) -1.342, +2004
Y3Ge2 (P4/mbm) -0.875, +2005
La5Ge3Cl (P63/mcm) -1.119, +2013
La5Ge4 (Pnma) -0.882, +2050
La5Ge4 (P41212) -0.869, +2063
Li15Ge (P-6m2) -0.061, +2071
Y5Ge3 (P63/mcm) -0.917, +2081
La4Ge3 (I-43d) -0.891, +2124
La2YGe2 (P4/mbm) -0.863, +2206
Li (P63/mmc) 0.000, +2272
Li (R-3m) 0.000, +2272
Li (Fm-3m) 0.001, +2273
Li (Im-3m) 0.002, +2274
LiLa3Ge2 (Pnma) -0.689, +2326
La3Ge2 (P4/mbm) -0.799, +2365
La5Ge3 (I4/mcm) -0.762, +2533
La5Ge3 (P63/mcm) -0.752, +2543
Y8Se3 (C2/m) -1.044, +2563
LaYGe (I4/mmm) -0.713, +2642
Y3Se (R-3m) -0.958, +2747
La2Ge (P-62m) -0.672, +2840
Li3Y (P4/nmm) 0.050, +2950
Y7Se2 (Pnma) -0.826, +2998
Y3Ge (P42/n) -0.547, +3046
Li3La (P4/nmm) 0.036, +3054
La7Ge3 (P63mc) -0.614, +3073
La3Ge (P42/n) -0.512, +3437
Y8Se (P-62m) -0.422, +3881
LiY5 (C2/m) 0.069, +4432
Y (P63/mmc) 0.000, +4781
Y (R-3m) 0.010, +4791
LiLa5 (P4/mmm) 0.039, +4797
Y (P63/mmc) 0.017, +4798
Y (Fm-3m) 0.040, +4822
LaY5 (Cm) 0.013, +4874
LaY11 (P6/mmm) 0.053, +4874
LaY8 (I4/mmm) 0.041, +4875
LaY7 (Fm-3m) 0.038, +4878
La3Y13 (Amm2) 0.015, +4886
LaY4 (R-3m) 0.037, +4913
La2Y13 (P-1) 0.069, +4913
LaY3 (P63/mmc) 0.020, +4920
La2Y7 (P-31m) 0.036, +4923
La2Y5 (C2/c) 0.020, +4937
LaY3 (Pm-3m) 0.042, +4942
LaY3 (I4/mmm) 0.044, +4944
LaY2 (P-3m1) 0.031, +4971
La3Y7 (C2/m) 0.057, +4981
La3Y5 (Pmm2) 0.025, +4985
La5Y7 (C2/m) 0.018, +4997
La2Y3 (R-3m) 0.028, +4999
La3Y4 (I4/mmm) 0.038, +5023
La4Y5 (I4/mmm) 0.035, +5027
LaY (R3m) 0.011, +5029
LaY (R3m) 0.037, +5055
LaY (P-6m2) 0.042, +5061
LaY (P63/mmc) 0.048, +5067
La5Y4 (Immm) 0.033, +5078
La7Y5 (C2/m) 0.022, +5080
La4Y3 (Immm) 0.030, +5083
La3Y2 (R-3m) 0.025, +5090
La5Y3 (Cmmm) 0.025, +5102
La2Y (Immm) 0.025, +5122
La3Y (P-6m2) 0.005, +5142
La8Y3 (C2/m) 0.022, +5148
La3Y (Pm-3m) 0.016, +5153
La3Y (I4/mmm) 0.019, +5156
La3Y (P63/mmc) 0.031, +5168
La7Y2 (P-31m) 0.020, +5170
La4Y (I4/mmm) 0.019, +5180
La7Y2 (P6/mcc) 0.041, +5191
La5Y (Cmmm) 0.016, +5193
La7Y (Fm-3m) 0.008, +5204
La5Y (R32) 0.029, +5206
La8Y (I4/mmm) 0.012, +5215
La7Y (P-6m2) 0.027, +5224
La11Y (Pm) 0.027, +5243
La (P63/mmc) 0.000, +5255
La (Fm-3m) 0.002, +5258
La (P63/mmc) 0.024, +5279

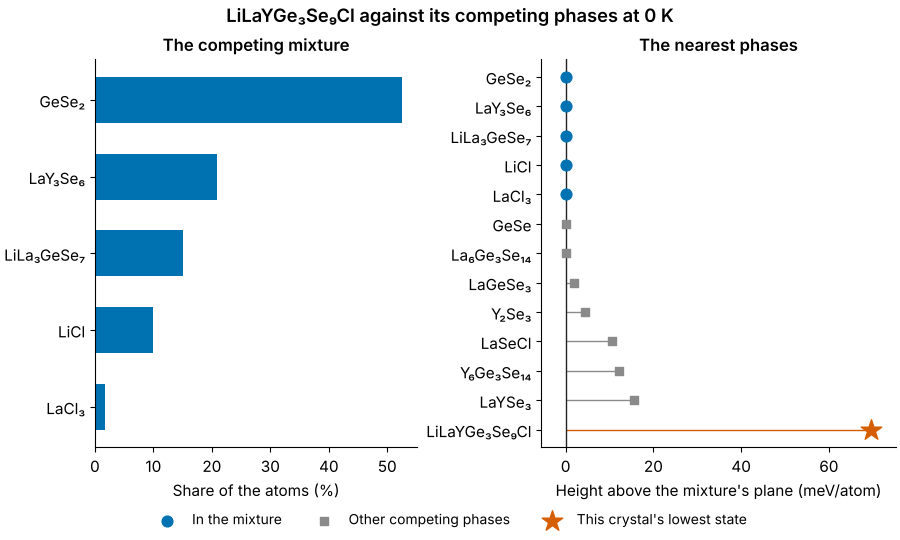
At 0 K the lowest state of LiLaYGe3Se9Cl lies 69.7 meV/atom above the lowest mixture of the competing phases that were tried, which by shares of the atoms is 52% GeSe2, 21% LaY3Se6, 15% LiLa3GeSe7, 10% LiCl and 1.7% LaCl3. On the right, the lowest form of each nearby phase is set against a plane through the mixture's energies. With fewer phases than elements that plane isn't unique, so the other phases' heights depend on its choice.

## The polymorphs against temperature

A polymorph is one ordered structure, or one framework with all its orderings, and states of nearly the same structure count as one. Its free energy is its static energy, with the free energy of its own orderings if it has any, plus harmonic vibrations, which for a framework are interpolated between those of up to three orderings. The symmetry copies of a framework's lowest ordering don't count as entropy in it, though some may remain where its symmetry wasn't found. Polymorphs don't mix: at each temperature the crystal takes the one of lowest free energy. The harmonic estimate flatters floppy frameworks, above all when hot, and knows nothing of melting. Orderings are worked out for only a few frameworks at most, so any other polymorph has no entropy of mixing, and its free energy is an upper bound.

The polymorphs in order of free energy at 300 K, with the space group (at a tolerance of its own, so it can differ from the other tables') and the volume in Å³/atom of the lowest state, and the energy in meV per atom above the products: static, and then the free energy at 100, 300, 600 and 900 K:
F1, Pm, 30.70: +69.7; +69.2, +67.6, +65.2, +64.2 (orderings of one framework)
F2, P1, 30.52: +70.2; +69.7, +68.3, +66.1, +65.0 (orderings of one framework)
F3, P1, 30.42: +71.0; +70.2, +68.5, +66.0, +64.6 (orderings of one framework)
S14, P1, 30.47: +71.7; +70.9, +69.3, +66.9, +65.7
S23, P1, 30.45: +72.7; +71.6, +69.6, +66.9, +65.9
S33, P1, 30.54: +72.9; +72.0, +70.1, +67.7, +66.9
S19, P1, 30.57: +72.4; +71.8, +70.4, +68.7, +68.6
S51, P1, 30.27: +73.6; +72.5, +70.4, +67.6, +66.5
S43, P1, 30.74: +73.2; +72.4, +70.6, +68.2, +67.5
S96, P1, 30.59: +74.4; +73.4, +71.2, +67.9, +66.4 (its lowest state is S85)
S50, P1, 30.41: +73.5; +72.8, +71.3, +69.4, +69.1
S38, P1, 30.39: +73.0; +72.5, +71.3, +70.0, +70.0 (vibrations borrowed from the most alike state)
S42, P1, 30.44: +73.2; +72.7, +71.5, +69.9, +69.1 (its lowest state is S41; vibrations borrowed from the most alike state)
S67, P1, 30.42: +73.9; +73.1, +71.5, +69.4, +69.0
S648, P1, 30.06: +83.8; +81.1, +75.8, +68.0, +61.8 (its lowest state is S647; soft modes, so its free energy is rough)
S745, P1, 29.97: +84.2; +81.6, +76.5, +68.9, +63.0 (its lowest state is S744; soft modes, so its free energy is rough)
S779, P1, 30.10: +84.5; +81.8, +76.5, +68.7, +62.6 (soft modes, so its free energy is rough)
S800, P1, 30.00: +84.7; +82.0, +76.5, +68.6, +62.3 (soft modes, so its free energy is rough)
S790, P1, 30.05: +84.6; +82.0, +76.6, +68.8, +62.7 (soft modes, so its free energy is rough)
S772, P1, 29.97: +84.3; +81.8, +76.7, +69.1, +63.3 (its lowest state is S766; soft modes, so its free energy is rough)
S720, P1, 29.93: +84.0; +81.6, +76.8, +69.7, +64.4 (soft modes, so its free energy is rough)
S787, P1, 30.00: +84.6; +82.0, +76.8, +69.2, +63.3 (soft modes, so its free energy is rough)
S751, P1, 30.05: +84.2; +81.8, +76.9, +69.8, +64.3 (soft modes, so its free energy is rough)
S898, P1, 30.20: +86.3; +83.5, +77.7, +69.2, +62.5 (its lowest state is S893; soft modes, so its free energy is rough)
S880, P1, 30.21: +86.0; +83.2, +77.8, +69.8, +63.6 (soft modes, so its free energy is rough)
S915, P1, 30.06: +87.0; +84.4, +79.1, +71.4, +65.4 (soft modes, so its free energy is rough)
S556, P1, 26.14: +83.5; +83.4, +82.0, +80.4, +80.6
S972, P1, 26.15: +90.2; +88.4, +85.6, +81.4, +79.0

Would LiLaYGe3Se9Cl split into other compounds? At each temperature in K, its lowest polymorph, that polymorph's free energy in meV per atom above the products', so that it splits where this is positive, and the reaction:
0 (static): S1, +69.7; 15 LiLaYGe3Se9Cl → LaCl3 + 12 LiCl + 42 GeSe2 + 5 LaY3Se6 + 3 LiLa3GeSe7
100: F1, +69.2; 15 LiLaYGe3Se9Cl → 5 LaY3Se6 + 42 GeSe2 + LaCl3 + 12 LiCl + 3 LiLa3GeSe7
200: F1, +68.4; 15 LiLaYGe3Se9Cl → 5 LaY3Se6 + 42 GeSe2 + LaCl3 + 12 LiCl + 3 LiLa3GeSe7
300: F1, +67.6; 15 LiLaYGe3Se9Cl → 5 LaY3Se6 + 42 GeSe2 + LaCl3 + 12 LiCl + 3 LiLa3GeSe7
450: F1, +66.3; 15 LiLaYGe3Se9Cl → 5 LaY3Se6 + 42 GeSe2 + LaCl3 + 12 LiCl + 3 LiLa3GeSe7
600: F1, +65.2; 15 LiLaYGe3Se9Cl → 5 LaY3Se6 + LaCl3 + 12 LiCl + 3 LiLa3GeSe7 + 42 GeSe2
750: F1, +64.7; 12 LiLaYGe3Se9Cl → 4 LaY3Se6 + 12 LiCl + 2 LaSe2 + La6Ge3Se14 + 33 GeSe2
900: S648, +61.8; 12 LiLaYGe3Se9Cl → 4 LaY3Se6 + 12 LiCl + 2 LaSe2 + La6Ge3Se14 + 33 GeSe2

In this potential, at 100, 200, 300, 450 and 600 K LiLaYGe3Se9Cl is unstable, and would split into GeSe2, LaCl3, LaY3Se6, LiCl and LiLa3GeSe7; at 750 and 900 K it is unstable, and would split into GeSe2, La6Ge3Se14, LaSe2, LaY3Se6 and LiCl. The products are the lowest mixture of the competing phases at each temperature, as ordered harmonic solids or ideal gases at 1 bar. There are no liquids, so a temperature at which a gas appears is rough. They form no solid solutions, which flatters a hot crystal. Nothing here says how fast it would split. Among the products at 0 K, LaY3Se6 and LiLa3GeSe7 came from a known structure with an element swapped.

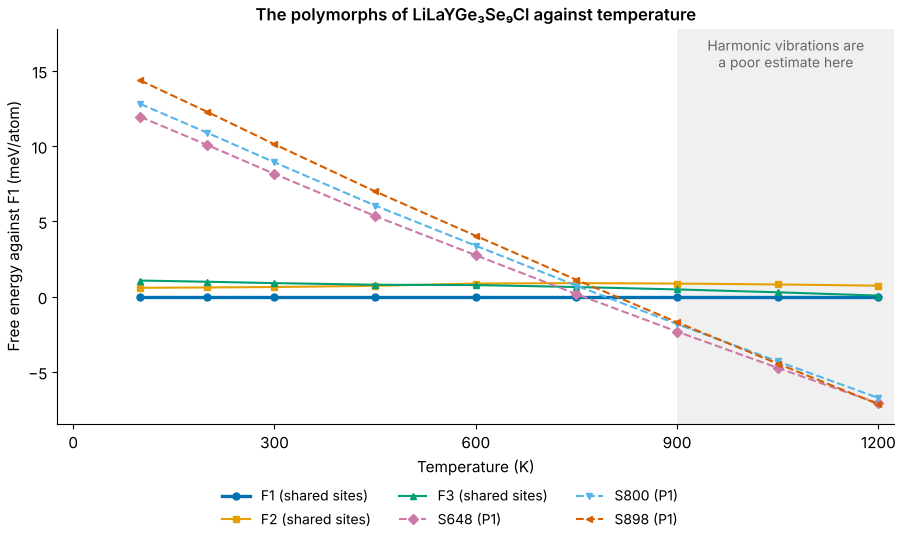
The free energies of the 6 polymorphs that come nearest to the lowest at some temperature up to 900 K, each with harmonic vibrations and any orderings of its own. The lowest is F1 from 100 to 750 K and S648 at 900 K. The next is F2 at 300 K, 0.6 meV/atom higher, and S800 at 900 K, 0.5 meV/atom higher. Dashed lines are rough: S648, S800 and S898 owe much to soft modes, where the harmonic estimate is poor.

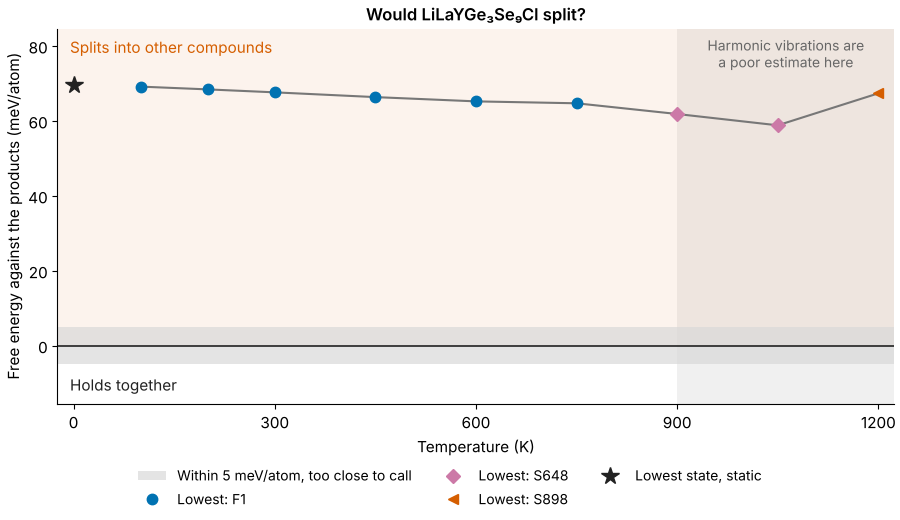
The free energy of the lowest polymorph against the lowest products at each temperature, in the learned potential with harmonic vibrations on both sides. It lies at +67.6 meV/atom at 300 K and +61.8 at 900 K. S648 owes much to soft modes, where the harmonic estimate is poor. The products are GeSe2, LaCl3, LaY3Se6, LiCl and LiLa3GeSe7 at 300 K, and GeSe2, La6Ge3Se14, LaSe2, LaY3Se6 and LiCl at 900 K. By 1200 K they are LaSe2, LaY3Se6, LiCl, GeSe gas and Se2 gas. They form no solid solutions, and nothing is allowed to melt.
